# Raman spectra of a single crystal: K5Mn5Se3Br9, polymorph F1

The nominal charges in K5Mn5Se3Br9 are K +1, Mn +2, Se -2 and Br -1.

The state of this polymorph that was run is F1-1.

The modes are from r²SCAN+rVV10 with a Hubbard U of 2.82 eV on Mn, and the response to a field from HSE06, in our DFT code. The log of the vibrations tells of the spins and the U.

A single crystal shows a mode's Raman tensor entry by entry. With the laser polarised along i and the analyser along j, a line's area goes as the square of the entry ij, summed over a degenerate mode's partners, times (ν₀ − ν)⁴ (n + 1)/ν, as in a powder. So turning the crystal sorts the lines by symmetry. The tensors are those calculated for the Raman spectrum, in the Cartesian axes of the relaxed cell, and are printed in its log.

The largest area is that of the mode at 99 cm⁻¹ (A′) in the geometry xx, where the squared entry is 0.7214 Å⁴/amu. With that as 100, at 532 nm and 300 K, the areas are:

| cm⁻¹ | Symmetry | xx | yy | zz | yz | xz | xy |
| --- | --- | --- | --- | --- | --- | --- | --- |
| 26.2 | A′ | 0.5 | 11.8 | 2.0 | 0.0 | 7.6 | 0.0 |
| 33.4 | A″ | 0.0 | 0.0 | 0.0 | 2.4 | 0.0 | 5.1 |
| 36.5 | A′ | 5.0 | 0.2 | 0.7 | 0.0 | 29.7 | 0.0 |
| 39.6 | A″ | 0.0 | 0.0 | 0.0 | 0.9 | 0.0 | 0.1 |
| 42.9 | A″ | 0.0 | 0.0 | 0.0 | 47.8 | 0.0 | 0.3 |
| 43.0 | A′ | 10.0 | 10.7 | 0.0 | 0.0 | 1.3 | 0.0 |
| 46.1 | A″ | 0.0 | 0.0 | 0.0 | 2.9 | 0.0 | 9.4 |
| 48.5 | A″ | 0.0 | 0.0 | 0.0 | 11.8 | 0.0 | 0.8 |
| 48.9 | A′ | 8.1 | 0.1 | 0.2 | 0.0 | 5.4 | 0.0 |
| 51.5 | A′ | 8.7 | 13.4 | 4.4 | 0.0 | 10.5 | 0.0 |
| 52.9 | A″ | 0.0 | 0.0 | 0.0 | 8.3 | 0.0 | 0.0 |
| 57.1 | A′ | 0.5 | 3.8 | 34.0 | 0.0 | 0.7 | 0.0 |
| 58.3 | A′ | 1.4 | 5.9 | 4.9 | 0.0 | 0.0 | 0.0 |
| 62.2 | A″ | 0.0 | 0.0 | 0.0 | 12.7 | 0.0 | 4.8 |
| 63.7 | A′ | 0.0 | 0.2 | 14.1 | 0.0 | 0.1 | 0.0 |
| 64.4 | A″ | 0.0 | 0.0 | 0.0 | 1.7 | 0.0 | 3.4 |
| 67.4 | A′ | 18.6 | 6.0 | 22.4 | 0.0 | 2.9 | 0.0 |
| 68.6 | A″ | 0.0 | 0.0 | 0.0 | 1.3 | 0.0 | 1.3 |
| 70.4 | A″ | 0.0 | 0.0 | 0.0 | 0.9 | 0.0 | 0.1 |
| 72.4 | A′ | 5.4 | 0.1 | 2.1 | 0.0 | 0.8 | 0.0 |
| 77.7 | A′ | 7.2 | 0.1 | 0.0 | 0.0 | 0.1 | 0.0 |
| 80.0 | A′ | 27.7 | 0.0 | 8.7 | 0.0 | 2.2 | 0.0 |
| 82.1 | A″ | 0.0 | 0.0 | 0.0 | 0.3 | 0.0 | 3.6 |
| 83.3 | A′ | 2.6 | 0.0 | 0.5 | 0.0 | 1.0 | 0.0 |
| 88.7 | A′ | 0.0 | 0.0 | 0.0 | 0.0 | 0.7 | 0.0 |
| 92.4 | A′ | 0.2 | 3.7 | 2.0 | 0.0 | 0.8 | 0.0 |
| 95.9 | A″ | 0.0 | 0.0 | 0.0 | 0.4 | 0.0 | 2.8 |
| 98.0 | A′ | 3.1 | 2.7 | 0.2 | 0.0 | 0.2 | 0.0 |
| 99.4 | A′ | 100.0 | 0.0 | 7.1 | 0.0 | 8.1 | 0.0 |
| 100.9 | A″ | 0.0 | 0.0 | 0.0 | 0.0 | 0.0 | 0.3 |
| 104.9 | A′ | 0.5 | 0.6 | 2.4 | 0.0 | 0.7 | 0.0 |
| 106.7 | A″ | 0.0 | 0.0 | 0.0 | 0.7 | 0.0 | 0.1 |
| 108.4 | A′ | 8.9 | 0.1 | 1.0 | 0.0 | 0.7 | 0.0 |
| 109.3 | A′ | 0.8 | 0.8 | 2.6 | 0.0 | 0.3 | 0.0 |
| 112.3 | A′ | 6.2 | 0.3 | 10.3 | 0.0 | 0.3 | 0.0 |
| 113.0 | A″ | 0.0 | 0.0 | 0.0 | 0.9 | 0.0 | 0.0 |
| 116.7 | A′ | 5.2 | 0.5 | 5.4 | 0.0 | 0.0 | 0.0 |
| 120.8 | A′ | 2.2 | 3.8 | 8.4 | 0.0 | 0.2 | 0.0 |
| 121.8 | A′ | 14.2 | 5.6 | 20.7 | 0.0 | 0.0 | 0.0 |
| 125.8 | A″ | 0.0 | 0.0 | 0.0 | 0.1 | 0.0 | 0.4 |
| 127.5 | A′ | 12.6 | 0.9 | 2.0 | 0.0 | 0.9 | 0.0 |
| 131.1 | A′ | 23.6 | 0.5 | 13.6 | 0.0 | 0.2 | 0.0 |
| 132.2 | A″ | 0.0 | 0.0 | 0.0 | 0.0 | 0.0 | 0.8 |
| 135.0 | A″ | 0.0 | 0.0 | 0.0 | 0.0 | 0.0 | 0.0 |
| 135.4 | A′ | 7.8 | 1.4 | 5.3 | 0.0 | 1.3 | 0.0 |
| 138.3 | A′ | 8.6 | 1.7 | 2.9 | 0.0 | 3.3 | 0.0 |
| 141.8 | A′ | 3.1 | 0.0 | 3.9 | 0.0 | 0.0 | 0.0 |
| 146.4 | A′ | 3.9 | 3.1 | 28.0 | 0.0 | 0.0 | 0.0 |
| 149.1 | A′ | 0.3 | 3.5 | 5.0 | 0.0 | 0.9 | 0.0 |
| 154.2 | A′ | 0.4 | 1.9 | 41.4 | 0.0 | 0.2 | 0.0 |
| 156.5 | A′ | 0.2 | 0.6 | 0.1 | 0.0 | 0.2 | 0.0 |
| 168.1 | A′ | 6.7 | 0.4 | 4.5 | 0.0 | 3.1 | 0.0 |
| 174.6 | A′ | 4.6 | 0.0 | 9.5 | 0.0 | 0.0 | 0.0 |
| 181.8 | A′ | 4.7 | 0.1 | 8.3 | 0.0 | 2.4 | 0.0 |
| 191.7 | A′ | 14.7 | 0.8 | 0.1 | 0.0 | 0.0 | 0.0 |
| 206.8 | A′ | 2.2 | 1.5 | 0.6 | 0.0 | 1.0 | 0.0 |
| 212.3 | A′ | 1.5 | 1.8 | 5.6 | 0.0 | 2.0 | 0.0 |
| 212.7 | A″ | 0.0 | 0.0 | 0.0 | 3.5 | 0.0 | 0.0 |
| 213.7 | A″ | 0.0 | 0.0 | 0.0 | 1.1 | 0.0 | 6.9 |
| 232.2 | A′ | 1.3 | 0.5 | 0.8 | 0.0 | 0.2 | 0.0 |
| 237.4 | A″ | 0.0 | 0.0 | 0.0 | 0.5 | 0.0 | 0.9 |
| 242.4 | A′ | 0.2 | 1.0 | 1.4 | 0.0 | 0.0 | 0.0 |
| 248.0 | A′ | 0.4 | 0.1 | 0.1 | 0.0 | 0.0 | 0.0 |

The polar modes' values are for transverse waves, and a geometry that makes a longitudinal or an oblique wave would shift them.

The Raman tensors are static ones, which hold for a laser well below the crystal's electronic transitions. On its k-mesh, r²SCAN+rVV10+U gives 2.74 eV for both the gap and the smallest direct gap. The HSE06 run for the field gives a gap of 3.13 eV on its own mesh. The laser's 2.33 eV is 0.41 eV below the smallest calculated gap, where the approach to resonance can already strengthen some lines more than others.

These gaps are only a guide to where absorption starts, since semilocal functionals tend to make gaps too small, a k-mesh can miss the band edges, and excitons are left out. The modes' frequencies and symmetries don't depend on the laser, but the strengths are those of scattering far from resonance, and a spectrum measured with this laser may have different ones.

A band gap doesn't give the energies of any transitions within the d shell of Mn, which can lie below it. One near the laser's energy could change the lines' strengths.

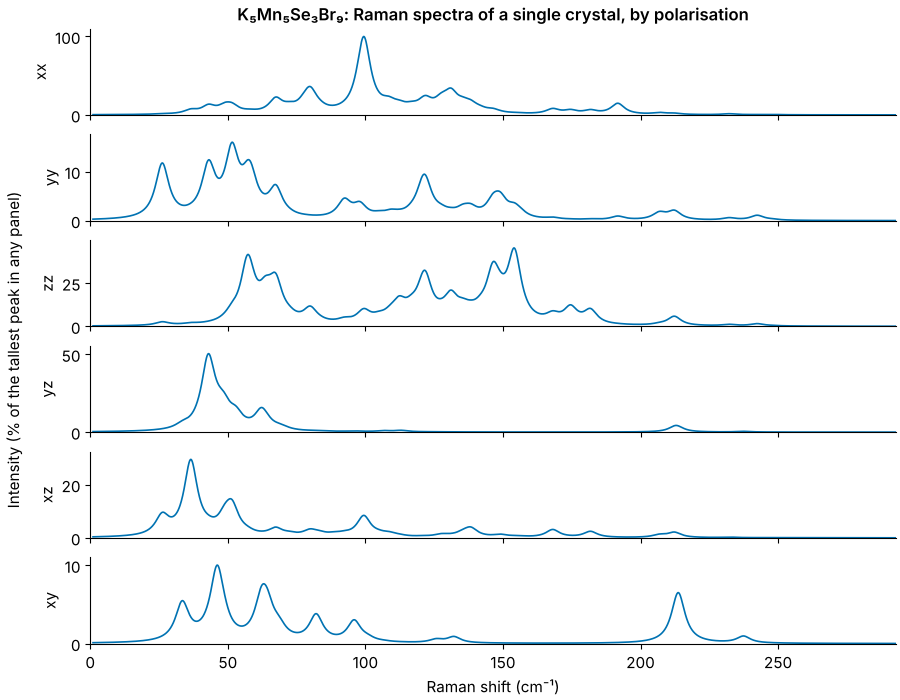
The Raman spectra of a single crystal of polymorph F1 of K5Mn5Se3Br9 at 532 nm and 300 K, with resonance left out. Each panel's two letters are the Cartesian axes along which the incoming and the scattered light are polarised, and each has its own scale. Lines are drawn 6 cm⁻¹ wide.
